# Local structure and the atoms' vibrations: RbMgAuBr4, polymorph S3

The nominal charges in RbMgAuBr4 are Rb +1, Mg +2, Au +1 and Br -1.

The phonons here are calculated in the learned interatomic potential that was used for the structure search.

Total scattering and X-ray absorption fine structure see distances between atoms, blurred by vibration. Neighbours tend to move together, so the blur is less than their separate motions would give. For two atoms joined by the unit vector d, the mean square relative displacement is σ² = d·U₁·d + d·U₂·d − 2⟨(d·u₁)(d·u₂)⟩, where U is an atom's own mean square displacement and the last term is summed over all the phonons with their phases.

## Polymorph S3

The phonons are the learned potential's, from a supercell of 1456 atoms and a mesh of 12×8×6 wave vectors. Distances are those of its static structure, with no thermal expansion.

### Near contacts

Each row is a set of contacts that symmetry makes equal, in the first shell of its two elements. Two elements are listed if their shortest distance is within 1.25 times the larger of their nearest-neighbour distances. A shell ends at the widest gap in their distances that begins within 1.35 times the shortest. σ² is in Å². The last column is the share of the two atoms' separate motion at 300 K that their moving together removes.

| Pair | Length (Å) | In the primitive cell | σ² at 20 K | σ² at 100 K | σ² at 200 K | σ² at 300 K | σ² at 450 K | σ² at 600 K | Correlation |
| --- | --- | --- | --- | --- | --- | --- | --- | --- | --- |
| Mg–Br | 2.526 | 1 | 0.0034 | 0.0037 | 0.0050 | 0.0067 | 0.0095 | 0.0124 | 82% |
| Mg–Br | 2.571 | 1 | 0.0037 | 0.0042 | 0.0058 | 0.0078 | 0.0111 | 0.0145 | 81% |
| Mg–Br | 2.584 | 1 | 0.0038 | 0.0043 | 0.0060 | 0.0081 | 0.0116 | 0.0152 | 74% |
| Mg–Br | 2.588 | 1 | 0.0037 | 0.0043 | 0.0060 | 0.0082 | 0.0117 | 0.0153 | 76% |
| Mg–Br | 2.596 | 1 | 0.0039 | 0.0045 | 0.0063 | 0.0087 | 0.0124 | 0.0163 | 77% |
| Mg–Br | 2.607 | 1 | 0.0039 | 0.0045 | 0.0063 | 0.0087 | 0.0124 | 0.0163 | 72% |
| Mg–Br | 2.611 | 1 | 0.0041 | 0.0047 | 0.0068 | 0.0093 | 0.0134 | 0.0176 | 74% |
| Mg–Br | 2.622 | 1 | 0.0038 | 0.0046 | 0.0066 | 0.0090 | 0.0129 | 0.0170 | 74% |
| Mg–Br | 2.635 | 1 | 0.0042 | 0.0050 | 0.0074 | 0.0102 | 0.0147 | 0.0193 | 70% |
| Mg–Br | 2.645 | 1 | 0.0042 | 0.0050 | 0.0075 | 0.0103 | 0.0149 | 0.0196 | 67% |
| Mg–Br | 2.666 | 1 | 0.0043 | 0.0053 | 0.0080 | 0.0111 | 0.0161 | 0.0212 | 63% |
| Mg–Br | 2.667 | 1 | 0.0047 | 0.0056 | 0.0085 | 0.0119 | 0.0173 | 0.0227 | 66% |
| Mg–Br | 2.678 | 1 | 0.0044 | 0.0059 | 0.0091 | 0.0129 | 0.0187 | 0.0247 | 67% |
| Mg–Br | 2.680 | 1 | 0.0043 | 0.0055 | 0.0083 | 0.0116 | 0.0168 | 0.0221 | 67% |
| Mg–Br | 2.688 | 1 | 0.0046 | 0.0057 | 0.0087 | 0.0122 | 0.0177 | 0.0233 | 63% |
| Mg–Br | 2.697 | 1 | 0.0050 | 0.0063 | 0.0097 | 0.0137 | 0.0200 | 0.0264 | 62% |
| Mg–Br | 2.712 | 1 | 0.0046 | 0.0061 | 0.0096 | 0.0135 | 0.0197 | 0.0260 | 67% |
| Mg–Br | 2.716 | 1 | 0.0055 | 0.0070 | 0.0111 | 0.0158 | 0.0231 | 0.0305 | 59% |
| Mg–Br | 2.731 | 1 | 0.0056 | 0.0072 | 0.0115 | 0.0163 | 0.0239 | 0.0315 | 58% |
| Mg–Br | 2.736 | 1 | 0.0054 | 0.0071 | 0.0113 | 0.0161 | 0.0235 | 0.0311 | 53% |
| Mg–Br | 2.744 | 1 | 0.0053 | 0.0073 | 0.0117 | 0.0168 | 0.0245 | 0.0324 | 54% |
| Mg–Br | 2.752 | 1 | 0.0054 | 0.0073 | 0.0117 | 0.0167 | 0.0245 | 0.0324 | 49% |
| Mg–Br | 2.798 | 1 | 0.0064 | 0.0093 | 0.0157 | 0.0227 | 0.0335 | 0.0444 | 40% |
| Mg–Br | 2.836 | 1 | 0.0065 | 0.0097 | 0.0164 | 0.0237 | 0.0350 | 0.0463 | 37% |
| Rb–Br | 3.231 | 1 | 0.0034 | 0.0053 | 0.0092 | 0.0134 | 0.0198 | 0.0263 | 63% |
| Rb–Br | 3.381 | 1 | 0.0043 | 0.0080 | 0.0147 | 0.0216 | 0.0322 | 0.0427 | 50% |
| Rb–Br | 3.384 | 1 | 0.0047 | 0.0092 | 0.0171 | 0.0252 | 0.0376 | 0.0500 | 61% |
| Rb–Br | 3.404 | 1 | 0.0039 | 0.0079 | 0.0145 | 0.0214 | 0.0319 | 0.0423 | 49% |
| Rb–Br | 3.409 | 1 | 0.0047 | 0.0090 | 0.0165 | 0.0243 | 0.0362 | 0.0482 | 57% |
| Rb–Br | 3.432 | 1 | 0.0053 | 0.0115 | 0.0215 | 0.0319 | 0.0475 | 0.0632 | 64% |
| Rb–Br | 3.432 | 1 | 0.0052 | 0.0108 | 0.0203 | 0.0300 | 0.0447 | 0.0595 | 65% |
| Rb–Br | 3.438 | 1 | 0.0049 | 0.0095 | 0.0175 | 0.0258 | 0.0385 | 0.0512 | 56% |
| Rb–Br | 3.458 | 1 | 0.0049 | 0.0102 | 0.0190 | 0.0280 | 0.0418 | 0.0556 | 50% |
| Rb–Br | 3.476 | 1 | 0.0048 | 0.0097 | 0.0179 | 0.0265 | 0.0395 | 0.0525 | 40% |
| Rb–Br | 3.482 | 1 | 0.0055 | 0.0123 | 0.0231 | 0.0342 | 0.0511 | 0.0680 | 41% |
| Rb–Br | 3.486 | 1 | 0.0058 | 0.0126 | 0.0238 | 0.0353 | 0.0526 | 0.0700 | 49% |
| Rb–Br | 3.488 | 1 | 0.0052 | 0.0107 | 0.0199 | 0.0294 | 0.0439 | 0.0584 | 50% |
| Rb–Br | 3.503 | 1 | 0.0052 | 0.0107 | 0.0200 | 0.0296 | 0.0441 | 0.0586 | 44% |
| Rb–Br | 3.514 | 1 | 0.0056 | 0.0129 | 0.0244 | 0.0362 | 0.0541 | 0.0720 | 50% |
| Rb–Br | 3.514 | 1 | 0.0056 | 0.0122 | 0.0229 | 0.0340 | 0.0507 | 0.0675 | 53% |
| Rb–Br | 3.515 | 1 | 0.0054 | 0.0125 | 0.0236 | 0.0350 | 0.0522 | 0.0694 | 41% |
| Rb–Br | 3.518 | 1 | 0.0055 | 0.0116 | 0.0217 | 0.0322 | 0.0480 | 0.0639 | 48% |
| Rb–Br | 3.532 | 1 | 0.0054 | 0.0115 | 0.0216 | 0.0320 | 0.0477 | 0.0635 | 45% |
| Rb–Br | 3.555 | 1 | 0.0060 | 0.0134 | 0.0253 | 0.0376 | 0.0562 | 0.0747 | 46% |
| Rb–Br | 3.559 | 1 | 0.0059 | 0.0136 | 0.0258 | 0.0382 | 0.0571 | 0.0760 | 38% |
| Rb–Br | 3.566 | 1 | 0.0060 | 0.0137 | 0.0260 | 0.0385 | 0.0575 | 0.0766 | 41% |
| Rb–Br | 3.573 | 1 | 0.0061 | 0.0143 | 0.0271 | 0.0403 | 0.0602 | 0.0801 | 41% |
| Rb–Br | 3.627 | 1 | 0.0077 | 0.0204 | 0.0395 | 0.0588 | 0.0879 | 0.1171 | 33% |
| Rb–Br | 3.648 | 1 | 0.0064 | 0.0156 | 0.0298 | 0.0444 | 0.0663 | 0.0882 | 33% |
| Rb–Br | 3.650 | 1 | 0.0060 | 0.0140 | 0.0266 | 0.0395 | 0.0590 | 0.0785 | 32% |
| Rb–Br | 3.696 | 1 | 0.0063 | 0.0160 | 0.0306 | 0.0455 | 0.0680 | 0.0905 | 25% |
| Rb–Br | 3.722 | 1 | 0.0074 | 0.0195 | 0.0377 | 0.0561 | 0.0839 | 0.1117 | 28% |
| Rb–Br | 3.841 | 1 | 0.0093 | 0.0293 | 0.0571 | 0.0852 | 0.1276 | 0.1700 | 31% |
| Rb–Br | 3.869 | 1 | 0.0090 | 0.0268 | 0.0521 | 0.0777 | 0.1163 | 0.1550 | 0% |
| Rb–Br | 3.955 | 1 | 0.0090 | 0.0271 | 0.0527 | 0.0787 | 0.1178 | 0.1569 | 3% |
| Rb–Br | 3.980 | 1 | 0.0136 | 0.0486 | 0.0958 | 0.1433 | 0.2146 | 0.2860 | 2% |
| Rb–Br | 4.023 | 1 | 0.0073 | 0.0202 | 0.0390 | 0.0581 | 0.0869 | 0.1158 | 11% |
| Rb–Br | 4.051 | 1 | 0.0082 | 0.0237 | 0.0459 | 0.0684 | 0.1024 | 0.1364 | 12% |
| Au–Br | 2.397 | 1 | 0.0013 | 0.0014 | 0.0019 | 0.0026 | 0.0037 | 0.0048 | 95% |
| Au–Br | 2.405 | 1 | 0.0013 | 0.0014 | 0.0020 | 0.0027 | 0.0039 | 0.0051 | 93% |
| Au–Br | 2.418 | 1 | 0.0013 | 0.0015 | 0.0021 | 0.0029 | 0.0041 | 0.0054 | 96% |
| Au–Br | 2.419 | 1 | 0.0013 | 0.0015 | 0.0021 | 0.0029 | 0.0041 | 0.0054 | 96% |
| Au–Br | 2.421 | 1 | 0.0014 | 0.0015 | 0.0022 | 0.0030 | 0.0043 | 0.0056 | 94% |
| Au–Br | 2.430 | 1 | 0.0014 | 0.0015 | 0.0022 | 0.0030 | 0.0043 | 0.0057 | 94% |
| Au–Br | 2.430 | 1 | 0.0014 | 0.0016 | 0.0023 | 0.0031 | 0.0045 | 0.0060 | 92% |
| Au–Br | 2.431 | 1 | 0.0014 | 0.0016 | 0.0023 | 0.0032 | 0.0047 | 0.0061 | 94% |
| Rb–Au | 3.455 | 1 | 0.0039 | 0.0087 | 0.0164 | 0.0243 | 0.0362 | 0.0482 | 55% |
| Rb–Au | 3.483 | 1 | 0.0041 | 0.0094 | 0.0178 | 0.0264 | 0.0394 | 0.0525 | 56% |
| Rb–Au | 3.632 | 1 | 0.0056 | 0.0155 | 0.0301 | 0.0448 | 0.0670 | 0.0893 | 37% |
| Rb–Au | 3.818 | 1 | 0.0054 | 0.0151 | 0.0292 | 0.0435 | 0.0650 | 0.0866 | 32% |
| Rb–Au | 3.844 | 1 | 0.0052 | 0.0138 | 0.0267 | 0.0397 | 0.0594 | 0.0791 | 29% |
| Au–Au | 2.893 | 1 | 0.0021 | 0.0042 | 0.0077 | 0.0114 | 0.0170 | 0.0227 | 75% |
| Au–Au | 2.948 | 1 | 0.0024 | 0.0054 | 0.0103 | 0.0153 | 0.0228 | 0.0303 | 66% |

Where a shell is narrow, a measurement sees its thermal σ² and the static variance of its lengths added together. By kind, and split at any gap of over 0.2 Å, these are:

| Pair | Contacts in the primitive cell | Mean length (Å) | Static variance (Å²) | Thermal σ² at 20 K (Å²) | At 300 K | Range of lengths (Å) | Range of σ² at 300 K |
| --- | --- | --- | --- | --- | --- | --- | --- |
| Mg–Br | 24 | 2.670 | 0.0055 | 0.0046 | 0.0126 | 2.526 to 2.836 | 0.0067 to 0.0237 |
| Rb–Br | 34 | 3.586 | 0.0388 | 0.0062 | 0.0428 | 3.231 to 4.051 | 0.0134 to 0.1433 |
| Au–Br | 8 | 2.419 | 0.0001 | 0.0013 | 0.0029 | 2.397 to 2.431 | 0.0026 to 0.0032 |
| Rb–Au | 5 | 3.646 | 0.0264 | 0.0049 | 0.0357 | 3.455 to 3.844 | 0.0243 to 0.0448 |
| Au–Au | 2 | 2.920 | 0.0008 | 0.0023 | 0.0133 | 2.893 to 2.948 | 0.0114 to 0.0153 |

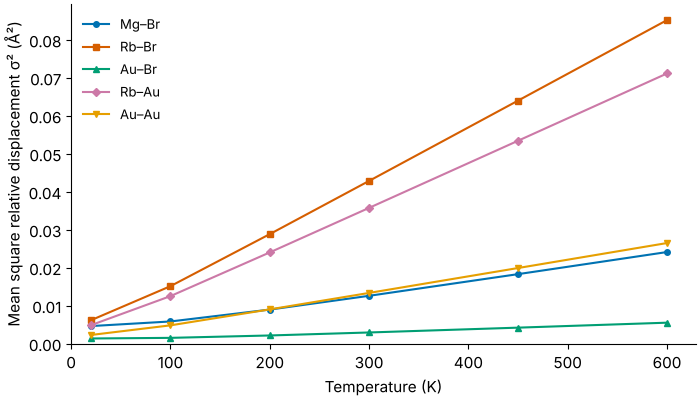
The mean σ² of each kind of near contact in S3. A stiff bond has a small value that rises slowly.

### Pair distribution

Every pair within 13.5 Å adds a Gaussian of variance σ² at its distance. With ρᵢⱼ(r) the pairs of two elements per Å and per atom, each counted from both of its atoms, ρ the atoms per Å³ and w an element's weight, G(r) = Σ wᵢ·wⱼ·ρᵢⱼ(r)/(⟨w⟩²·r) − 4πr·ρ. Here ρ = 1/29.598. For X-rays w is taken as the atomic number, and for neutrons it is the natural element's scattering length in pymatgen's table. At 300 K, in 1/Å²:

| r (Å) | X-rays | neutrons |
| --- | --- | --- |
| 1.20 | −0.51 | −0.51 |
| 1.30 | −0.55 | −0.55 |
| 1.40 | −0.59 | −0.59 |
| 1.50 | −0.64 | −0.64 |
| 1.60 | −0.68 | −0.68 |
| 1.70 | −0.72 | −0.72 |
| 1.80 | −0.76 | −0.76 |
| 1.90 | −0.81 | −0.81 |
| 2.00 | −0.85 | −0.85 |
| 2.10 | −0.89 | −0.89 |
| 2.20 | −0.93 | −0.93 |
| 2.30 | −0.64 | −0.77 |
| 2.40 | 2.12 | 1.00 |
| 2.50 | 0.28 | 0.38 |
| 2.60 | −0.52 | 0.45 |
| 2.70 | −0.51 | 0.31 |
| 2.80 | −0.45 | −0.26 |
| 2.90 | −0.39 | −0.69 |
| 3.00 | −0.61 | −0.94 |
| 3.10 | −0.81 | −0.96 |
| 3.20 | −0.61 | −0.68 |
| 3.30 | −0.07 | −0.16 |
| 3.40 | 0.62 | 0.47 |
| 3.50 | 1.27 | 1.12 |
| 3.60 | 1.74 | 1.71 |
| 3.70 | 1.90 | 1.98 |
| 3.80 | 1.73 | 1.79 |
| 3.90 | 1.34 | 1.25 |
| 4.00 | 0.83 | 0.62 |
| 4.10 | 0.35 | 0.09 |
| 4.20 | 0.00 | −0.26 |
| 4.30 | −0.25 | −0.46 |
| 4.40 | −0.47 | −0.55 |
| 4.50 | −0.63 | −0.54 |
| 4.60 | −0.73 | −0.45 |
| 4.70 | −0.71 | −0.29 |
| 4.80 | −0.52 | −0.03 |
| 4.90 | −0.62 | −0.21 |
| 5.00 | −0.76 | −0.51 |
| 5.10 | −0.72 | −0.57 |
| 5.20 | −0.62 | −0.55 |
| 5.30 | −0.57 | −0.56 |
| 5.40 | −0.60 | −0.65 |
| 5.50 | −0.62 | −0.72 |
| 5.60 | −0.57 | −0.70 |
| 5.70 | −0.42 | −0.57 |
| 5.80 | −0.21 | −0.33 |
| 5.90 | −0.01 | −0.04 |
| 6.00 | 0.13 | 0.21 |
| 6.10 | 0.24 | 0.39 |
| 6.20 | 0.36 | 0.52 |
| 6.30 | 0.56 | 0.62 |
| 6.40 | 0.83 | 0.75 |
| 6.50 | 1.10 | 0.91 |
| 6.60 | 1.27 | 1.03 |
| 6.70 | 1.24 | 1.00 |
| 6.80 | 0.98 | 0.77 |
| 6.90 | 0.57 | 0.40 |
| 7.00 | 0.19 | 0.05 |
| 7.10 | −0.08 | −0.17 |
| 7.20 | −0.21 | −0.25 |
| 7.30 | −0.27 | −0.24 |
| 7.40 | −0.30 | −0.21 |
| 7.50 | −0.32 | −0.22 |
| 7.60 | −0.37 | −0.28 |
| 7.70 | −0.42 | −0.38 |
| 7.80 | −0.48 | −0.45 |
| 7.90 | −0.52 | −0.48 |
| 8.00 | −0.53 | −0.45 |

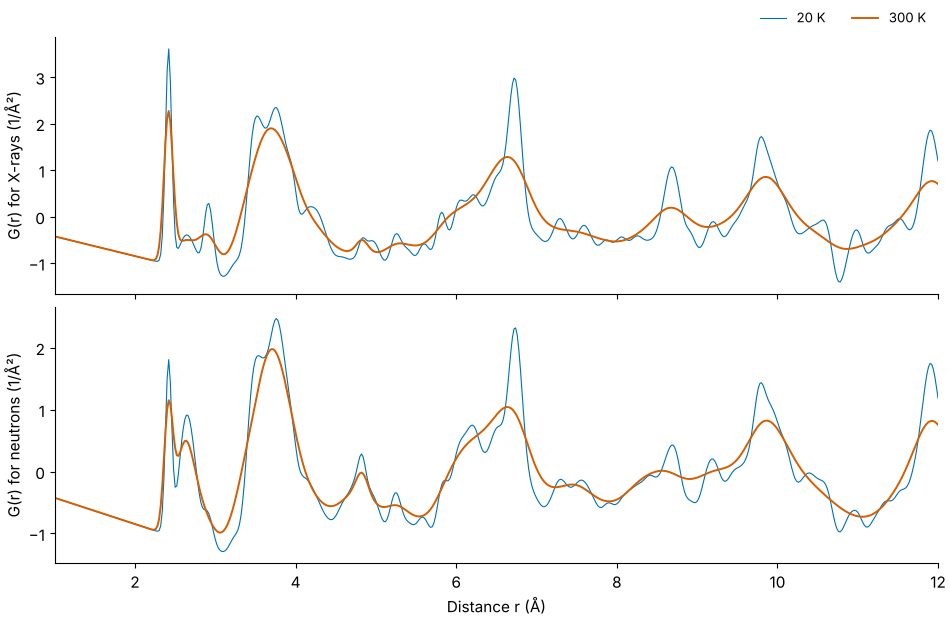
The reduced pair distribution function of S3 at 20 and 300 K, weighted for X-rays and for neutrons. The peaks' widths come from harmonic vibration alone, with no instrument's blur.

### Kinetic energies and isotopes

An atom's kinetic energy K is half of its share of every mode's energy, and its mean force constant is its mass times its mean square angular frequency. K exceeds the classical 3kT/2 by an amount that, when hot, goes as the force constant over the mass, so among one element's sites the stiffest draws the heavy isotopes most. Modes too soft to count elsewhere are given their classical energy here. For a nominal isotope one unit heavier than the element's mean mass m, whether or not it has one, ln β = (K/kT − 3/2)/(m + 1), to first order in the mass. For the first site below at 300 K that is (42.496/25.852 − 1.5)/(24.30 + 1) = 5.68×10⁻³. Between two phases at equilibrium the difference of their 1000 ln β is the vibrational part of the fractionation, per thousand. In the heaviest elements the nucleus's size matters more.

| Element | Atoms | Nearest neighbour (Å) | K at 20 K (meV) | K at 300 K | K at 600 K | Force constant (N/m) | 1000 ln β at 300 K | At 600 K |
| --- | --- | --- | --- | --- | --- | --- | --- | --- |
| Mg | 1 | 2.526 | 19.895 | 42.496 | 79.450 | 73 | 5.68 | 1.45 |
| Mg | 1 | 2.596 | 20.589 | 42.662 | 79.534 | 77 | 5.94 | 1.51 |
| Mg | 1 | 2.571 | 19.939 | 42.494 | 79.449 | 73 | 5.68 | 1.45 |
| Mg | 1 | 2.588 | 20.472 | 42.634 | 79.520 | 76 | 5.90 | 1.50 |
| Br | 1 | 2.526 | 8.057 | 39.496 | 77.918 | 46 | 0.34 | 0.09 |
| Br | 1 | 2.430 | 10.981 | 40.123 | 78.236 | 86 | 0.64 | 0.16 |
| Br | 1 | 2.421 | 10.859 | 40.088 | 78.218 | 84 | 0.63 | 0.16 |
| Br | 1 | 2.405 | 11.367 | 40.245 | 78.298 | 94 | 0.70 | 0.18 |
| Br | 1 | 2.430 | 12.184 | 40.508 | 78.432 | 111 | 0.83 | 0.21 |
| Br | 1 | 2.418 | 9.961 | 39.941 | 78.144 | 75 | 0.56 | 0.14 |
| Br | 1 | 2.419 | 10.251 | 40.003 | 78.175 | 79 | 0.59 | 0.15 |
| Br | 1 | 2.397 | 9.845 | 39.969 | 78.159 | 77 | 0.57 | 0.14 |
| Br | 1 | 2.645 | 9.701 | 39.703 | 78.021 | 59 | 0.44 | 0.11 |
| Br | 1 | 2.688 | 9.832 | 39.718 | 78.029 | 60 | 0.45 | 0.11 |
| Br | 1 | 2.697 | 9.338 | 39.611 | 77.974 | 53 | 0.40 | 0.10 |
| Br | 1 | 2.666 | 9.809 | 39.712 | 78.026 | 60 | 0.45 | 0.11 |
| Br | 1 | 2.584 | 9.466 | 39.699 | 78.020 | 59 | 0.44 | 0.11 |
| Br | 1 | 2.596 | 9.450 | 39.713 | 78.027 | 60 | 0.45 | 0.11 |
| Br | 1 | 2.571 | 9.893 | 39.787 | 78.065 | 65 | 0.48 | 0.12 |
| Br | 1 | 2.588 | 10.084 | 39.836 | 78.090 | 68 | 0.51 | 0.13 |
| Rb | 1 | 3.384 | 6.133 | 39.118 | 77.726 | 23 | 0.15 | 0.04 |
| Rb | 1 | 3.381 | 6.373 | 39.148 | 77.741 | 25 | 0.17 | 0.04 |
| Rb | 1 | 3.231 | 6.463 | 39.175 | 77.755 | 27 | 0.18 | 0.04 |
| Rb | 1 | 3.458 | 6.290 | 39.132 | 77.733 | 24 | 0.16 | 0.04 |
| Au | 1 | 2.397 | 7.515 | 39.579 | 77.962 | 127 | 0.16 | 0.04 |
| Au | 1 | 2.418 | 7.849 | 39.617 | 77.981 | 133 | 0.16 | 0.04 |
| Au | 1 | 2.405 | 7.540 | 39.555 | 77.950 | 123 | 0.15 | 0.04 |
| Au | 1 | 2.421 | 6.898 | 39.465 | 77.904 | 109 | 0.13 | 0.03 |

## Limits

As a test, six supercells were drawn from the harmonic phonons' own distribution of displacements, with zero-point motion. This is the rms force that the harmonic constants miss in them, as a share of the whole, at the first of 100, 300 and 600 K where it passes 40%. The test's supercell is smaller than the phonons', and has harmonic constants of its own. A large share need not shift an element's mean frequency much.

| T (K) | All atoms of S3 | Mg | Br | Rb | Au |
| --- | --- | --- | --- | --- | --- |
| 300 | 33% | 35% | 32% | 43% | 30% |
| 600 | 52% | 57% | 50% | 63% | 46% |

The motion is harmonic, so the peaks are symmetric. These values have no error bar of their own. In S3 52% of the rms force at 600 K isn't harmonic, so its values at that temperature and above are rough. For Rb in S3 43% of the rms force isn't harmonic at 300 K, so that element's motion is rough from there. No separate long-range electric term is added to the phonons, so the splitting of longitudinal from transverse optical modes is missing at Γ and rough near it.
